# Absorption with the atoms in motion: KRb3Ca6Au2F18, polymorph F1

The nominal charges in KRb3Ca6Au2F18 are K +1, Rb +1, Ca +2, Au +1 and F -1.

## Absorption with the atoms in motion, of KRb3Ca6Au2F18 in polymorph F1

Structure: F1-1 (P21), 60 atoms, which stands for 82% of the polymorph's weight at 300 K; these results are for that ordering alone

Displacing a supercell's atoms lets light drive transitions that the static crystal forbids, by momentum or by symmetry, and it shifts and smears the allowed ones. So the independent-particle spectrum of the main supercell of 120 atoms, from the calculation of the gap against temperature, is compared at rest and as displaced for 300 K. Each is VASP's, in r²SCAN+rVV10 at the held density, on a 4×2×2 mesh of 8 distinct wave vectors, with Gaussians of 0.1 eV. It is used up to 6.89 eV, within which the empty bands cover every transition. The density comes from one wave vector and the mesh need not have the crystal's symmetry, so directions that should be alike can differ a little.

### At rest

The least gap on the mesh is 2.8936 eV. VASP printed these diagonal components:

```
  frequency dependent IMAGINARY DIELECTRIC FUNCTION (independent particle, no local field effects) density-density
     E(ev)      X         Y         Z
    2.000000    0.000000    0.000000    0.000000
    2.100000    0.000000    0.000000    0.000000
    2.200000    0.000000    0.000000    0.000000
    2.300000    0.000000    0.000000    0.000000
    2.400000    0.000000    0.000000    0.000000
    2.500000    0.000000    0.000000    0.000000
    2.600000    0.000000    0.000000    0.000000
    2.700000    0.000000    0.000000    0.000000
    2.800000    0.000000    0.000000    0.000000
    2.900000    0.000000    0.000000    0.000000
    3.000000    0.000000    0.000000    0.000000
    3.100000    0.000000    0.000002    0.000004
    3.200000    0.000007    0.000639    0.001583
    3.300000    0.000661    0.036828    0.090392
    3.400000    0.012620    0.351910    0.863067
    3.500000    0.042254    0.645571    1.597499
    3.600000    0.026170    0.295487    0.746966
    3.700000    0.007401    0.100326    0.261206
    3.800000    0.000997    0.014766    0.038553
    3.900000    0.000641    0.001653    0.001727
    4.000000    0.088018    0.008534    0.005902
    4.100000    1.904553    0.029510    0.039413
    4.200000    5.733297    0.067143    0.117425
    4.300000    2.977336    0.071743    0.124120
    4.400000    1.452531    0.059849    0.087339
    4.500000    1.617622    0.087667    0.076793
    4.600000    1.462457    0.173688    0.240151
    4.700000    1.337986    0.148512    0.245521
    4.800000    1.318270    0.182253    0.195955
    4.900000    0.801148    0.288329    0.248933
    5.000000    0.246005    0.313519    0.271844
    5.100000    0.659562    0.209578    0.149882
    5.200000    1.409272    0.224385    0.436512
    5.300000    1.213917    0.815466    1.957142
    5.400000    1.134973    0.931840    2.471308
    5.500000    0.582650    0.367351    0.999729
    5.600000    0.597831    0.457011    1.145976
    5.700000    0.519859    0.994015    2.505372
    5.800000    0.709874    0.755670    1.551903
    5.900000    1.506213    0.448996    0.519292
    6.000000    1.450212    0.368743    0.544553
    6.100000    0.348364    0.803838    1.836676
    6.200000    0.197921    0.973765    1.903095
    6.300000    0.135498    0.465093    0.518172
    6.400000    0.115508    0.325405    0.305343
    6.500000    0.224466    0.336395    0.497048
    6.600000    0.553371    0.524262    1.196922
    6.700000    0.541363    0.531975    1.228707
    6.800000    0.234884    0.349946    0.609659
```

### At 300 K, pattern 1, forward

The least gap on the mesh is 2.1583 eV. VASP printed these diagonal components:

```
  frequency dependent IMAGINARY DIELECTRIC FUNCTION (independent particle, no local field effects) density-density
     E(ev)      X         Y         Z
    2.000000    0.000000    0.000000    0.000000
    2.100000    0.000001    0.000004    0.000003
    2.200000    0.000001    0.000004    0.000004
    2.300000    0.000001    0.000002    0.000006
    2.400000    0.000127    0.000112    0.000688
    2.500000    0.002355    0.002239    0.012813
    2.600000    0.007004    0.009829    0.038629
    2.700000    0.005599    0.015016    0.033033
    2.800000    0.001986    0.013355    0.040790
    2.900000    0.005817    0.050430    0.150686
    3.000000    0.016483    0.144911    0.352518
    3.100000    0.037471    0.218708    0.543169
    3.200000    0.068419    0.170629    0.421119
    3.300000    0.180085    0.132154    0.323882
    3.400000    0.288636    0.296842    0.733166
    3.500000    0.119198    0.152323    0.390837
    3.600000    0.087113    0.054169    0.142965
    3.700000    0.156714    0.051114    0.108166
    3.800000    0.395135    0.079923    0.147503
    3.900000    0.993668    0.069376    0.110388
    4.000000    2.120463    0.063282    0.106963
    4.100000    2.434015    0.098967    0.153954
    4.200000    2.810054    0.108158    0.165518
    4.300000    2.111317    0.106262    0.166680
    4.400000    1.036075    0.097631    0.159606
    4.500000    0.860198    0.122950    0.214523
    4.600000    1.060984    0.199981    0.252142
    4.700000    1.038311    0.224630    0.281710
    4.800000    0.786731    0.200552    0.243718
    4.900000    0.643469    0.221924    0.320760
    5.000000    1.133965    0.309042    0.497772
    5.100000    1.993481    0.549551    0.969146
    5.200000    1.208274    0.606248    1.252040
    5.300000    0.681064    0.661060    1.565034
    5.400000    0.636713    0.542856    1.312236
    5.500000    0.613769    0.512018    1.246325
    5.600000    0.586403    0.827528    2.020758
    5.700000    0.858931    0.747537    1.560491
    5.800000    1.260968    0.462138    0.725376
    5.900000    1.011698    0.575354    1.057750
    6.000000    0.549859    0.701150    1.258870
    6.100000    0.310533    0.554832    0.845995
    6.200000    0.250992    0.471272    0.722399
    6.300000    0.367719    0.554881    0.909672
    6.400000    0.521626    0.489240    0.793133
    6.500000    0.449539    0.412280    0.711855
    6.600000    0.381632    0.417537    0.759452
    6.700000    0.428166    0.458536    0.883469
    6.800000    0.429379    0.449228    0.611739
```

### At 300 K, pattern 1, reversed

The least gap on the mesh is 2.1588 eV. VASP printed these diagonal components:

```
  frequency dependent IMAGINARY DIELECTRIC FUNCTION (independent particle, no local field effects) density-density
     E(ev)      X         Y         Z
    2.000000    0.000000    0.000000    0.000000
    2.100000    0.000001    0.000001    0.000001
    2.200000    0.000001    0.000001    0.000001
    2.300000    0.000002    0.000001    0.000002
    2.400000    0.000210    0.000173    0.000248
    2.500000    0.004596    0.003774    0.005424
    2.600000    0.013662    0.011258    0.016130
    2.700000    0.006213    0.005243    0.007238
    2.800000    0.016835    0.010816    0.017226
    2.900000    0.069222    0.034661    0.060903
    3.000000    0.160276    0.024292    0.061078
    3.100000    0.177324    0.062153    0.146941
    3.200000    0.054015    0.220885    0.490092
    3.300000    0.046755    0.215230    0.511379
    3.400000    0.038589    0.121972    0.342851
    3.500000    0.030404    0.127991    0.346453
    3.600000    0.159461    0.233043    0.600542
    3.700000    0.354251    0.209571    0.512415
    3.800000    0.532937    0.093836    0.212136
    3.900000    1.400165    0.056192    0.089322
    4.000000    1.108295    0.049572    0.056857
    4.100000    1.376069    0.062569    0.108280
    4.200000    1.756067    0.063967    0.119906
    4.300000    2.041947    0.110390    0.166685
    4.400000    2.736787    0.187019    0.312549
    4.500000    1.654286    0.178457    0.259104
    4.600000    1.332630    0.198208    0.325079
    4.700000    1.440977    0.189212    0.325187
    4.800000    0.841159    0.155072    0.165984
    4.900000    0.917498    0.178545    0.205642
    5.000000    1.373560    0.183398    0.278927
    5.100000    0.942439    0.308341    0.393005
    5.200000    0.646342    0.450704    0.724903
    5.300000    0.626519    0.682507    1.404350
    5.400000    0.922731    0.731793    1.499056
    5.500000    0.848143    0.533784    1.114955
    5.600000    0.507699    0.572543    1.303969
    5.700000    0.623383    0.866653    1.969336
    5.800000    1.144042    0.741876    1.538234
    5.900000    1.248179    0.433136    0.785423
    6.000000    0.751717    0.505327    1.052710
    6.100000    0.450764    0.495408    0.995767
    6.200000    0.308046    0.673161    1.108851
    6.300000    0.280260    0.589253    0.862724
    6.400000    0.394926    0.467791    0.764857
    6.500000    0.456532    0.453196    0.813103
    6.600000    0.429107    0.492038    0.684566
    6.700000    0.467594    0.599301    0.785044
    6.800000    0.393836    0.534737    0.743604
```

### At 300 K, pattern 2, forward

The least gap on the mesh is 2.4300 eV. VASP printed these diagonal components:

```
  frequency dependent IMAGINARY DIELECTRIC FUNCTION (independent particle, no local field effects) density-density
     E(ev)      X         Y         Z
    2.000000    0.000000    0.000000    0.000000
    2.100000    0.000000    0.000000    0.000000
    2.200000    0.000000    0.000000    0.000000
    2.300000    0.000000    0.000001    0.000001
    2.400000    0.000001    0.000006    0.000006
    2.500000    0.000002    0.000007    0.000011
    2.600000    0.000175    0.000328    0.000719
    2.700000    0.002628    0.004836    0.010531
    2.800000    0.005990    0.010523    0.022518
    2.900000    0.002561    0.004735    0.009797
    3.000000    0.004202    0.020701    0.044328
    3.100000    0.014764    0.068786    0.147565
    3.200000    0.032639    0.080113    0.169308
    3.300000    0.083339    0.156325    0.327852
    3.400000    0.161964    0.257278    0.606626
    3.500000    0.145017    0.356344    0.941560
    3.600000    0.100954    0.160600    0.428137
    3.700000    0.131310    0.103943    0.253813
    3.800000    0.205443    0.064942    0.145747
    3.900000    0.744018    0.047749    0.100223
    4.000000    0.936474    0.035025    0.072866
    4.100000    1.708106    0.072625    0.125981
    4.200000    3.322026    0.134476    0.226254
    4.300000    3.342374    0.133642    0.248939
    4.400000    1.698448    0.092509    0.150857
    4.500000    0.782886    0.112978    0.150786
    4.600000    1.068516    0.173428    0.211727
    4.700000    1.305131    0.190680    0.245965
    4.800000    1.003856    0.165079    0.219791
    4.900000    0.654610    0.158603    0.216738
    5.000000    0.796729    0.237080    0.332438
    5.100000    0.924513    0.472622    0.763498
    5.200000    1.051302    0.621958    1.228483
    5.300000    0.881143    0.606812    1.419726
    5.400000    0.740153    0.545866    1.276758
    5.500000    0.602055    0.531075    1.166943
    5.600000    0.606656    0.871929    2.204076
    5.700000    0.690884    0.779193    1.993875
    5.800000    1.083918    0.376066    0.802903
    5.900000    1.292088    0.417127    0.878942
    6.000000    0.756322    0.714992    1.549193
    6.100000    0.488586    0.737733    1.343427
    6.200000    0.340193    0.506170    0.845240
    6.300000    0.298922    0.449121    0.871501
    6.400000    0.387872    0.449465    0.763274
    6.500000    0.555711    0.435537    0.595756
    6.600000    0.614326    0.455862    0.815441
    6.700000    0.525313    0.435246    0.908767
    6.800000    0.425713    0.363013    0.585533
```

### At 300 K, pattern 2, reversed

The least gap on the mesh is 1.9499 eV. VASP printed these diagonal components:

```
  frequency dependent IMAGINARY DIELECTRIC FUNCTION (independent particle, no local field effects) density-density
     E(ev)      X         Y         Z
    2.000000    0.000002    0.000029    0.000005
    2.100000    0.000000    0.000004    0.000001
    2.200000    0.000003    0.000009    0.000005
    2.300000    0.000044    0.000290    0.000615
    2.400000    0.000733    0.006029    0.014293
    2.500000    0.003008    0.019762    0.045889
    2.600000    0.003707    0.010928    0.021752
    2.700000    0.003009    0.008064    0.018372
    2.800000    0.022460    0.051157    0.128889
    2.900000    0.106385    0.078770    0.193182
    3.000000    0.170737    0.108399    0.302927
    3.100000    0.103301    0.173660    0.500154
    3.200000    0.061192    0.249087    0.625528
    3.300000    0.034236    0.291709    0.647909
    3.400000    0.112678    0.209493    0.513670
    3.500000    0.295935    0.128793    0.308471
    3.600000    0.293529    0.081630    0.148853
    3.700000    0.195292    0.055415    0.088619
    3.800000    0.804716    0.051606    0.083080
    3.900000    2.887771    0.056846    0.076620
    4.000000    3.862658    0.047979    0.089775
    4.100000    1.547931    0.070190    0.114906
    4.200000    0.692828    0.083022    0.110759
    4.300000    0.957090    0.082607    0.093625
    4.400000    1.134013    0.137540    0.172565
    4.500000    1.509075    0.176339    0.317698
    4.600000    0.785487    0.152407    0.268375
    4.700000    0.501134    0.189089    0.218674
    4.800000    1.028018    0.253547    0.239798
    4.900000    1.834385    0.305855    0.428159
    5.000000    1.794152    0.293700    0.529182
    5.100000    1.077173    0.275872    0.380575
    5.200000    0.693236    0.312850    0.437286
    5.300000    0.746317    0.597313    1.231304
    5.400000    0.579154    0.750278    1.702408
    5.500000    0.548814    0.643340    1.422453
    5.600000    0.506471    0.668228    1.241716
    5.700000    0.557052    1.040973    1.849592
    5.800000    0.851037    0.851821    1.366528
    5.900000    0.976452    0.436839    0.551193
    6.000000    0.879018    0.524767    0.805367
    6.100000    0.548764    0.655017    1.314795
    6.200000    0.327563    0.604195    1.247967
    6.300000    0.476037    0.498127    0.856037
    6.400000    0.592289    0.488334    0.640875
    6.500000    0.480018    0.526440    0.605458
    6.600000    0.469746    0.555928    0.802214
    6.700000    0.359874    0.650607    0.805675
    6.800000    0.465934    0.760520    0.669625
```

### The onset and the weight

VASP's data file has the same curves more finely. Averaged over the three directions, over steps of 0.02 eV, and over each pair of arrangements, they are:

```
E (eV), at rest, pattern 1, pattern 2
2.28 0.0000 0.0000 0.0001
2.30 0.0000 0.0000 0.0002
2.32 0.0000 0.0000 0.0003
2.34 0.0000 0.0000 0.0007
2.36 0.0000 0.0000 0.0013
2.38 0.0000 0.0001 0.0022
2.40 0.0000 0.0003 0.0035
2.42 0.0000 0.0006 0.0052
2.44 0.0000 0.0011 0.0071
2.46 0.0000 0.0020 0.0090
2.48 0.0000 0.0034 0.0105
2.50 0.0000 0.0052 0.0114
2.52 0.0000 0.0075 0.0115
2.54 0.0000 0.0101 0.0108
2.56 0.0000 0.0126 0.0095
2.58 0.0000 0.0146 0.0079
2.60 0.0000 0.0160 0.0063
2.62 0.0000 0.0165 0.0050
2.64 0.0000 0.0162 0.0043
2.66 0.0000 0.0151 0.0044
2.68 0.0000 0.0137 0.0056
2.70 0.0000 0.0121 0.0080
2.72 0.0000 0.0108 0.0119
2.74 0.0000 0.0101 0.0173
2.76 0.0000 0.0106 0.0242
2.78 0.0000 0.0128 0.0321
2.80 0.0000 0.0170 0.0402
2.82 0.0000 0.0232 0.0478
2.84 0.0000 0.0314 0.0541
2.86 0.0000 0.0409 0.0588
2.88 0.0000 0.0513 0.0625
2.90 0.0000 0.0620 0.0660
2.92 0.0000 0.0730 0.0703
2.94 0.0000 0.0847 0.0765
2.96 0.0000 0.0974 0.0851
2.98 0.0000 0.1115 0.0960
3.00 0.0000 0.1266 0.1086
3.02 0.0000 0.1421 0.1222
3.04 0.0000 0.1571 0.1357
3.06 0.0000 0.1712 0.1483
3.08 0.0000 0.1846 0.1592
3.10 0.0000 0.1976 0.1679
3.12 0.0000 0.2102 0.1746
3.14 0.0000 0.2218 0.1800
3.16 0.0001 0.2311 0.1856
3.18 0.0003 0.2365 0.1930
3.20 0.0008 0.2373 0.2031
3.22 0.0020 0.2341 0.2159
3.24 0.0049 0.2292 0.2297
3.26 0.0109 0.2258 0.2421
3.28 0.0226 0.2271 0.2513
3.30 0.0435 0.2354 0.2568
3.32 0.0781 0.2504 0.2601
3.34 0.1308 0.2697 0.2646
3.36 0.2046 0.2884 0.2736
3.38 0.2992 0.3010 0.2890
3.40 0.4096 0.3029 0.3105
3.42 0.5254 0.2923 0.3346
3.44 0.6324 0.2710 0.3564
3.46 0.7147 0.2437 0.3705
3.48 0.7592 0.2165 0.3729
3.50 0.7590 0.1951 0.3619
3.52 0.7156 0.1830 0.3386
3.54 0.6388 0.1808 0.3063
3.56 0.5434 0.1871 0.2700
3.58 0.4454 0.1989 0.2342
3.60 0.3573 0.2128 0.2027
3.62 0.2854 0.2256 0.1774
3.64 0.2302 0.2348 0.1589
3.66 0.1879 0.2389 0.1468
3.68 0.1535 0.2375 0.1401
3.70 0.1231 0.2319 0.1384
3.72 0.0951 0.2246 0.1414
3.74 0.0697 0.2188 0.1499
3.76 0.0480 0.2183 0.1653
3.78 0.0308 0.2261 0.1899
3.80 0.0184 0.2443 0.2269
3.82 0.0102 0.2735 0.2797
3.84 0.0053 0.3124 0.3507
3.86 0.0027 0.3582 0.4400
3.88 0.0016 0.4065 0.5434
3.90 0.0014 0.4528 0.6517
3.92 0.0020 0.4931 0.7515
3.94 0.0038 0.5255 0.8281
3.96 0.0078 0.5500 0.8698
3.98 0.0167 0.5686 0.8721
4.00 0.0352 0.5843 0.8393
4.02 0.0719 0.6003 0.7832
4.04 0.1389 0.6193 0.7196
4.06 0.2513 0.6432 0.6632
4.08 0.4232 0.6724 0.6244
4.10 0.6616 0.7058 0.6080
4.12 0.9584 0.7412 0.6138
4.14 1.2857 0.7754 0.6380
4.16 1.5972 0.8048 0.6749
4.18 1.8386 0.8260 0.7181
4.20 1.9637 0.8366 0.7612
4.22 1.9507 0.8360 0.7982
4.24 1.8100 0.8262 0.8244
4.26 1.5803 0.8111 0.8361
4.28 1.3142 0.7957 0.8312
4.30 1.0607 0.7843 0.8087
4.32 0.8525 0.7789 0.7701
4.34 0.7022 0.7779 0.7196
4.36 0.6065 0.7771 0.6634
4.38 0.5547 0.7708 0.6096
4.40 0.5346 0.7541 0.5652
4.42 0.5358 0.7249 0.5346
4.44 0.5496 0.6845 0.5180
4.46 0.5680 0.6372 0.5120
4.48 0.5841 0.5898 0.5106
4.50 0.5936 0.5491 0.5080
4.52 0.5965 0.5211 0.5001
4.54 0.5970 0.5095 0.4867
4.56 0.6006 0.5148 0.4701
4.58 0.6107 0.5340 0.4546
4.60 0.6253 0.5616 0.4437
4.62 0.6380 0.5898 0.4390
4.64 0.6411 0.6109 0.4391
4.66 0.6300 0.6183 0.4412
4.68 0.6063 0.6087 0.4424
4.70 0.5776 0.5826 0.4417
4.72 0.5536 0.5443 0.4404
4.74 0.5417 0.5006 0.4418
4.76 0.5434 0.4586 0.4490
4.78 0.5540 0.4238 0.4637
4.80 0.5649 0.3996 0.4853
4.82 0.5671 0.3864 0.5111
4.84 0.5551 0.3830 0.5375
4.86 0.5283 0.3874 0.5616
4.88 0.4901 0.3981 0.5822
4.90 0.4461 0.4151 0.5996
4.92 0.4019 0.4394 0.6151
4.94 0.3615 0.4727 0.6298
4.96 0.3268 0.5161 0.6437
4.98 0.2987 0.5693 0.6556
5.00 0.2776 0.6296 0.6635
5.02 0.2644 0.6924 0.6661
5.04 0.2613 0.7517 0.6635
5.06 0.2712 0.8018 0.6575
5.08 0.2972 0.8381 0.6517
5.10 0.3407 0.8583 0.6494
5.12 0.3999 0.8629 0.6531
5.14 0.4697 0.8550 0.6636
5.16 0.5436 0.8400 0.6798
5.18 0.6169 0.8246 0.7004
5.20 0.6905 0.8155 0.7244
5.22 0.7717 0.8178 0.7524
5.24 0.8720 0.8341 0.7856
5.26 1.0005 0.8629 0.8249
5.28 1.1571 0.8994 0.8690
5.30 1.3282 0.9363 0.9133
5.32 1.4879 0.9659 0.9508
5.34 1.6052 0.9824 0.9739
5.36 1.6535 0.9829 0.9778
5.38 1.6199 0.9679 0.9623
5.40 1.5091 0.9404 0.9320
5.42 1.3410 0.9056 0.8948
5.44 1.1447 0.8696 0.8593
5.46 0.9498 0.8386 0.8325
5.48 0.7805 0.8183 0.8188
5.50 0.6531 0.8125 0.8201
5.52 0.5752 0.8227 0.8365
5.54 0.5485 0.8474 0.8670
5.56 0.5701 0.8832 0.9095
5.58 0.6349 0.9255 0.9608
5.60 0.7353 0.9697 1.0164
5.62 0.8617 1.0115 1.0704
5.64 1.0017 1.0480 1.1163
5.66 1.1394 1.0766 1.1478
5.68 1.2569 1.0957 1.1601
5.70 1.3364 1.1036 1.1506
5.72 1.3643 1.0994 1.1199
5.74 1.3346 1.0826 1.0718
5.76 1.2528 1.0547 1.0123
5.78 1.1353 1.0186 0.9491
5.80 1.0068 0.9789 0.8893
5.82 0.8935 0.9405 0.8384
5.84 0.8161 0.9074 0.7996
5.86 0.7839 0.8819 0.7738
5.88 0.7923 0.8639 0.7608
5.90 0.8250 0.8522 0.7594
5.92 0.8600 0.8444 0.7688
5.94 0.8776 0.8384 0.7875
5.96 0.8675 0.8314 0.8134
5.98 0.8328 0.8206 0.8429
6.00 0.7886 0.8027 0.8712
6.02 0.7570 0.7754 0.8927
6.04 0.7584 0.7386 0.9027
6.06 0.8035 0.6949 0.8981
6.08 0.8888 0.6496 0.8790
6.10 0.9960 0.6096 0.8475
6.12 1.0973 0.5808 0.8079
6.14 1.1642 0.5664 0.7645
6.16 1.1761 0.5659 0.7212
6.18 1.1263 0.5754 0.6810
6.20 1.0227 0.5890 0.6456
6.22 0.8840 0.6012 0.6166
6.24 0.7329 0.6081 0.5950
6.26 0.5897 0.6083 0.5815
6.28 0.4682 0.6028 0.5755
6.30 0.3747 0.5941 0.5751
6.32 0.3098 0.5849 0.5772
6.34 0.2699 0.5775 0.5781
6.36 0.2500 0.5730 0.5748
6.38 0.2447 0.5715 0.5662
6.40 0.2491 0.5719 0.5536
6.42 0.2595 0.5726 0.5399
6.44 0.2737 0.5715 0.5287
6.46 0.2921 0.5674 0.5231
6.48 0.3172 0.5598 0.5247
6.50 0.3537 0.5493 0.5335
6.52 0.4062 0.5378 0.5482
6.54 0.4775 0.5276 0.5664
6.56 0.5657 0.5213 0.5857
6.58 0.6632 0.5210 0.6037
6.60 0.7570 0.5278 0.6186
6.62 0.8317 0.5413 0.6289
6.64 0.8736 0.5594 0.6336
6.66 0.8750 0.5785 0.6323
6.68 0.8363 0.5943 0.6254
6.70 0.7662 0.6031 0.6141
6.72 0.6785 0.6022 0.5998
6.74 0.5881 0.5914 0.5844
6.76 0.5074 0.5728 0.5695
6.78 0.4438 0.5500 0.5563
6.80 0.3992 0.5274 0.5452
6.82 0.3708 0.5090 0.5364
6.84 0.3535 0.4979 0.5295
6.86 0.3417 0.4955 0.5242
```

Each is summed from zero, a row standing for 0.01 eV on either side, and the table gives the photon energy by which the area reaches each value. Areas are used since the mesh leaves spikes in the curve itself.

| Area under ε₂ from zero (eV) | Reached at rest by (eV) | At 300 K, pattern 1 (eV) | At 300 K, pattern 2 (eV) | Shift (meV) |
| --- | --- | --- | --- | --- |
| 0.01 | 3.370 | 2.932 | 2.898 | −455 ± 17 |
| 0.03 | 3.421 | 3.083 | 3.085 | −337 ± 1 |
| 0.1 | 3.521 | 3.379 | 3.395 | −134 ± 8 |
| 0.3 | 4.181 | 4.028 | 3.976 | −179 ± 26 |
| 1 | 5.237 | 5.126 | 5.129 | −110 ± 1 |

The area in each window, in eV, shows how the motion changes the absorption there.

| Window (eV) | At rest | At 300 K |
| --- | --- | --- |
| 2.0 to 2.5 | 0.0000 | 0.0006 ± 0.0004 |
| 2.5 to 3.0 | 0.0000 | 0.0171 ± 0.0004 |
| 3.0 to 3.5 | 0.0844 | 0.1167 ± 0.0020 |
| 3.5 to 4.0 | 0.0878 | 0.1677 ± 0.0158 |
| 4.0 to 4.5 | 0.4542 | 0.3532 ± 0.0136 |
| 4.5 to 5.0 | 0.2658 | 0.2530 ± 0.0023 |
| 5.0 to 5.5 | 0.4368 | 0.4128 ± 0.0168 |
| 5.5 to 6.0 | 0.4605 | 0.4687 ± 0.0034 |
| 6.0 to 6.5 | 0.3175 | 0.3184 ± 0.0147 |

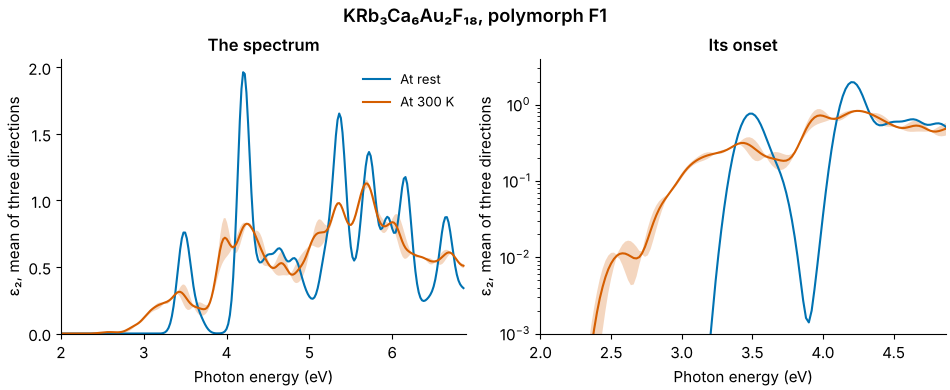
The imaginary part of the permittivity in a supercell of 120 atoms, at rest and displaced as at 300 K, on a linear and a logarithmic scale. The shading spans the two pairs of arrangements. Both curves have the same Gaussian smearing of 0.1 eV.

### Limits

The mesh's least gap at rest is 2.89 eV, against 2.81 eV at the wave vectors where the gap's shift is followed. A mesh this coarse can leave false peaks in either curve, and no finer one was tried.

The smallest areas can follow the smearing's tail and each arrangement's outermost levels, whose least gaps on the mesh are 2.16, 2.16, 2.43 and 1.95 eV. Those depend on the supercell's size, so these shifts aren't the gap's.

Electrons and holes don't interact, the gap is that of r²SCAN+rVV10, and spin–orbit coupling, thermal expansion and polar waves longer than the supercell are left out.

The bars are half the difference between two pairs of arrangements, and at least one in the last digit. They cover sampling alone, and two pairs can agree by chance.

The displacements are those of PET-MAD's harmonic phonons, and DFT's restoring work on them is 1.05 times the harmonic one.

### Wall time and hardware

VASP, r²SCAN+rVV10, self-consistent density and optical spectrum of a supercell of 120 atoms: 95 min of wall time in one run, on 60 virtual x86-64 CPUs of shared hosts, with one rank on each or on every other one
VASP, r²SCAN+rVV10, self-consistent density and optical spectrum of a supercell of 120 atoms: a median of 124.5 min of wall time each (89 to 165 over 4 runs, to the nearest minute), on 16 virtual x86-64 CPUs of shared hosts
